# Compression and biaxial strain: Er3Bi8Sb, polymorph F1

Er3Bi8Sb is treated as an alloy, with no charges.

## Compression and biaxial strain of Er3Bi8Sb, polymorph F1

The elastic constants hold for small strains. These calculations go further, to see how the crystal stiffens under pressure, which of its bonds give way, and what it would cost to hold it to a substrate.

This polymorph has several orderings, and the values are for one of them: F1-1, 24 atoms in Cm, standing for 81% of the weight at 300 K.

### The set-up

The settings and the unstrained structure are those of the elastic constants: VASP with plane waves up to 600 eV and r²SCAN+rVV10, in a cell of 24 atoms with a 10×4×3 k-mesh. In this calculation the cell at rest has no gap, so every cell's levels are filled by linear tetrahedra, whether or not its distortion opens one. There is no spin polarisation or spin–orbit coupling. The 4f electrons of Er are frozen in the core, as in the trivalent ion, so any moment of theirs, its coupling to strain and any change of valence are left out. Normal stresses first have the finite basis's offset taken off, which the strained cells put at 0.105 GPa, with tension positive, times the unstrained volume over the cell's own. The unstrained cell keeps a stress of -0.013 -0.001 -0.019 0.000 0.006 0.000 GPa, with tension positive and in the order xx, yy, zz, yz, xz, xy. All pressures, stresses and energies here are counted from the unstrained cell's. A relaxation starts from a guess in the open learned potential PET-OMat, as far as that stays near the start, and DFT takes it to forces under 10 meV/Å, or 20 after eight points. One that doesn't get there may end by repeating its best geometry. For each point the listings have VASP's last cycle, its energy in eV and its stress, and then the largest force. The stress is in kbar, in the order xx, yy, zz, xy, yz, zx, and is positive in compression, so a tenth of the mean of the first three is a pressure in GPa. The unstrained cell's last point was:

```
DAV:  14    -0.119017882021E+04   -0.63083E-08   -0.77307E-08 17112   0.510E-03
   1 F= -.11901788E+04 E0= -.11901788E+04  d E =0.000000E+00
  in kB      -0.91322    -1.03370    -0.85780     0.00000     0.00000    -0.05562
```

### Under pressure

At each pressure the cell and the atoms relax to the least enthalpy, E + PV. The cell keeps its atoms and whatever symmetry it has, so a transition that needs a larger or less symmetric one would not show. Space groups are those found within 0.01 Å.

At a target of -0.50 GPa the points were:

```
point 1
DAV:  12    -0.119016418771E+04    0.76297E-06   -0.85184E-06 25896   0.290E-02
   1 F= -.11901642E+04 E0= -.11901642E+04  d E =0.000000E+00
  in kB      -5.88306    -6.33791    -5.74744    -0.00000    -0.00000    -0.13009
  largest force 25.0 meV/Å
point 2
DAV:  10    -0.119016688590E+04   -0.81563E-06   -0.52647E-06 24024   0.210E-02
   1 F= -.11901669E+04 E0= -.11901669E+04  d E =0.000000E+00
  in kB      -5.91146    -5.93456    -5.85439    -0.00000    -0.00000    -0.10390
  largest force 17.6 meV/Å
point 3
DAV:   9    -0.119016602900E+04    0.34005E-06   -0.65001E-06 25908   0.267E-02
   1 F= -.11901660E+04 E0= -.11901660E+04  d E =0.000000E+00
  in kB      -5.82647    -5.93874    -5.85571    -0.00000    -0.00000    -0.04913
  largest force 8.0 meV/Å
```

The last point's cell, positions and forces are:

```
  volume of cell :      747.15
      direct lattice vectors                 reciprocal lattice vectors
    -0.000000000  4.265905169  0.000000000     0.029552579  0.234416838  0.003674834
    -1.287255020  0.000000000 10.351951953    -0.000051429 -0.000000000  0.096593744
    16.917877292 -2.132952584  0.009007573     0.059105157 -0.000000000  0.007349668

 POSITION                                       TOTAL-FORCE (eV/Angst)
 -----------------------------------------------------------------------------------
     11.56767      2.13295      9.26115        -0.000863     -0.000000     -0.000955
     10.82626      0.00000      2.06093        -0.002148      0.000000      0.000433
     -0.23507      2.13295     10.21418        -0.000099      0.000000      0.000287
     13.06773      0.00000      7.58159         0.003122      0.000000      0.000099
     13.03143      2.13295      2.10645         0.000932     -0.000000     -0.002580
      9.33218      2.13295      3.74017        -0.001906      0.000000      0.001197
      9.35862      0.00000      9.21906        -0.001654      0.000000      0.000176
      5.71638      2.13295      1.11510        -0.000741      0.000000      0.000876
     12.40278      2.13295      5.20902         0.002863     -0.000000     -0.001203
     14.86158      0.00000      0.50285         0.002976      0.000000      0.001468
      0.17029      2.13295      6.59566        -0.005080     -0.000000     -0.006178
      2.85592      2.13295      8.30112        -0.005552      0.000000      0.000825
     16.50904      2.13295      2.10682         0.002893      0.000000      0.005042
     15.44474      2.13295      8.21072         0.000639     -0.000000     -0.000051
     14.46069     -0.00000      4.34447        -0.001869     -0.000000     -0.004218
      2.65874      2.13295      2.96652        -0.000512     -0.000000     -0.002922
      2.88434      0.00000      5.97736         0.002027      0.000000      0.000066
      5.30941      2.13295      4.73250         0.000274     -0.000000     -0.002332
      7.92952      2.13295      6.98079         0.006081     -0.000000     -0.000718
      6.96256      0.00000      3.10259        -0.001540      0.000000      0.002835
      5.86070      0.00000      9.20849        -0.001887      0.000000      0.001157
      3.35820     -0.00000      0.65387        -0.000899      0.000000      0.004220
      8.81100      2.13295      0.46057        -0.000229      0.000000      0.000562
      9.98728      0.00000      6.11748         0.003169      0.000000      0.001913
 -----------------------------------------------------------------------------------
    total drift:                                0.011708      0.000232      0.000041
```

At a target of 0.50 GPa the points were:

```
point 1
DAV:  12    -0.119016489153E+04    0.87162E-06   -0.70927E-06 22140   0.208E-02
   1 F= -.11901649E+04 E0= -.11901649E+04  d E =0.000000E+00
  in kB       4.16807     4.33200     4.13582     0.00000    -0.00000     0.12580
  largest force 33.7 meV/Å
point 2
DAV:  10    -0.119016663144E+04   -0.69802E-06   -0.92228E-06 24036   0.276E-02
   1 F= -.11901666E+04 E0= -.11901666E+04  d E =0.000000E+00
  in kB       4.06132     3.70663     4.11608    -0.00000     0.00000    -0.15980
  largest force 11.8 meV/Å
point 3
DAV:   9    -0.119016621400E+04   -0.10021E-05   -0.32057E-06 20796   0.240E-02
   1 F= -.11901662E+04 E0= -.11901662E+04  d E =0.000000E+00
  in kB       4.00880     3.93307     4.09501    -0.00000     0.00000    -0.04160
  largest force 5.9 meV/Å
```

The last point's cell, positions and forces are:

```
  volume of cell :      730.57
      direct lattice vectors                 reciprocal lattice vectors
     0.000000006  4.244080892  0.000000001     0.029797649  0.235622276  0.003705594
    -1.275759709 -0.000000000 10.258716811    -0.000060346 -0.000000000  0.097470574
    16.778555602 -2.122040471  0.010388001     0.059595297 -0.000000000  0.007411188

 POSITION                                       TOTAL-FORCE (eV/Angst)
 -----------------------------------------------------------------------------------
     11.48290      2.12204      9.16582         0.001747     -0.000000     -0.001258
     10.73328     -0.00000      2.05027         0.000453     -0.000000      0.002041
     -0.20745      2.12204     10.10390        -0.000734      0.000000     -0.000067
     12.98169     -0.00000      7.49828         0.000167     -0.000000     -0.000182
     12.92614      2.12204      2.07547        -0.000244      0.000000      0.000866
      9.24367      2.12204      3.72037         0.000456     -0.000000      0.000462
      9.28104     -0.00000      9.14387         0.002174     -0.000000     -0.000053
      5.65252      2.12204      1.13011         0.001266     -0.000000     -0.000733
     12.30834      2.12204      5.15784        -0.002336      0.000000      0.001971
     14.75348     -0.00000      0.49294        -0.001702      0.000000     -0.000551
      0.16748      2.12204      6.47425         0.003111     -0.000000     -0.003521
      2.82599      2.12204      8.24810         0.000383     -0.000000      0.003534
     16.40943      2.12204      2.10911        -0.000755      0.000000     -0.001939
     15.32972      2.12204      8.11773         0.002804     -0.000000     -0.001986
     14.37051     -0.00000      4.27292        -0.001185      0.000000      0.000611
      2.59632      2.12204      2.99077         0.001751     -0.000000     -0.001800
      2.84885     -0.00000      5.89195         0.001151     -0.000000      0.001537
      5.25844      2.12204      4.73548        -0.001545      0.000000     -0.000100
      7.85563      2.12204      6.93934        -0.005734      0.000000      0.001283
      6.90128     -0.00000      3.09747        -0.001513      0.000000     -0.000707
      5.77828     -0.00000      9.10884         0.001916     -0.000000      0.000290
      3.32840     -0.00000      0.65302         0.000007      0.000000     -0.000576
      8.72524      2.12204      0.45786         0.002719     -0.000000      0.000344
      9.91841     -0.00000      6.06487        -0.004357      0.000000      0.000533
 -----------------------------------------------------------------------------------
    total drift:                               -0.007368      0.000190     -0.000336
```

At a target of 1.00 GPa the points were:

```
point 1
DAV:  12    -0.119012645782E+04    0.54505E-06   -0.74516E-06 23184   0.224E-02
   1 F= -.11901265E+04 E0= -.11901265E+04  d E =0.000000E+00
  in kB       9.16398     9.70045     9.15892    -0.00000     0.00000     0.24763
  largest force 65.4 meV/Å
point 2
DAV:  12    -0.119013358568E+04   -0.35319E-06   -0.24628E-06 21492   0.196E-02
   1 F= -.11901336E+04 E0= -.11901336E+04  d E =0.000000E+00
  in kB       8.93840     8.47245     8.99404     0.00000    -0.00000    -0.18995
  largest force 24.8 meV/Å
point 3
DAV:  11    -0.119013141348E+04   -0.11588E-05   -0.23715E-06 21408   0.172E-02
   1 F= -.11901314E+04 E0= -.11901314E+04  d E =0.000000E+00
  in kB       9.00204     8.85541     9.08537     0.00000    -0.00000    -0.05797
  largest force 8.8 meV/Å
point 4
DAV:  10    -0.119013002477E+04   -0.35921E-06   -0.11136E-06 18060   0.157E-02
   1 F= -.11901300E+04 E0= -.11901300E+04  d E =0.000000E+00
  in kB       9.08598     9.05303     9.15332     0.00000    -0.00000    -0.03587
  largest force 7.4 meV/Å
```

The last point's cell, positions and forces are:

```
  volume of cell :      722.91
      direct lattice vectors                 reciprocal lattice vectors
    -0.000000006  4.233534468 -0.000000001     0.029915684  0.236209250  0.003723674
    -1.271688909  0.000000000 10.216640653    -0.000051528  0.000000000  0.097873118
    16.712545629 -2.116767209  0.008798734     0.059831368  0.000000000  0.007447349

 POSITION                                       TOTAL-FORCE (eV/Angst)
 -----------------------------------------------------------------------------------
     11.44280      2.11677      9.12320        -0.001644     -0.000000     -0.002807
     10.68966      0.00000      2.04661        -0.005735     -0.000000     -0.004717
     -0.19714      2.11677     10.05410         0.000404      0.000000      0.001218
     12.93860      0.00000      7.46012         0.000852      0.000000     -0.000760
     12.87738      2.11677      2.06269        -0.002208     -0.000000     -0.000279
      9.20082      2.11677      3.71077         0.000626      0.000000      0.000866
      9.24576      0.00000      9.11150        -0.003561     -0.000000     -0.002980
      5.62134      2.11677      1.13329         0.000290      0.000000      0.000622
     12.25718      2.11677      5.13509         0.001872      0.000000      0.001302
     14.70330      0.00000      0.48930         0.000155      0.000000      0.001807
      0.16989      2.11677      6.42350        -0.002466     -0.000000      0.002242
      2.81894      2.11677      8.21910        -0.000021      0.000000      0.002867
     16.36409      2.11677      2.11071         0.001280      0.000000      0.001298
     15.27435      2.11677      8.07444         0.001075      0.000000      0.001147
     14.32286      0.00000      4.24440         0.001814      0.000000     -0.000770
      2.56729      2.11677      2.99859         0.001931      0.000000      0.000356
      2.83073      0.00000      5.84606        -0.003274     -0.000000     -0.005102
      5.23582      2.11677      4.73236         0.000458      0.000000      0.000489
      7.81362      2.11677      6.92269         0.002357      0.000000     -0.000390
      6.87206      0.00000      3.09012         0.001030      0.000000      0.002141
      5.73801      0.00000      9.05876        -0.000165      0.000000      0.002644
      3.31523      0.00000      0.64525         0.001231      0.000000     -0.002356
      8.68402      2.11677      0.45476         0.002291      0.000000      0.002340
      9.87931      0.00000      6.04226         0.001406      0.000000     -0.001180
 -----------------------------------------------------------------------------------
    total drift:                               -0.004006      0.000024     -0.004609
```

At a target of 2.00 GPa the points were:

```
point 1
DAV:  12    -0.118998363679E+04    0.88809E-06   -0.78747E-06 22968   0.218E-02
   1 F= -.11899836E+04 E0= -.11899836E+04  d E =0.000000E+00
  in kB      19.49997    20.78115    19.63043    -0.00000     0.00000     0.51918
  largest force 124.5 meV/Å
point 2
DAV:  13    -0.119001209711E+04   -0.49164E-06   -0.21073E-06 20640   0.143E-02
   1 F= -.11900121E+04 E0= -.11900121E+04  d E =0.000000E+00
  in kB      18.82120    18.02952    18.76658    -0.00000     0.00000    -0.05574
  largest force 34.0 meV/Å
point 3
DAV:  12    -0.119000714269E+04   -0.74028E-06   -0.25308E-06 22848   0.163E-02
   1 F= -.11900071E+04 E0= -.11900071E+04  d E =0.000000E+00
  in kB      18.89108    18.79781    18.96164    -0.00000     0.00000    -0.11792
  largest force 13.6 meV/Å
point 4
DAV:  11    -0.119000133980E+04   -0.62152E-06   -0.11799E-06 18936   0.168E-02
   1 F= -.11900013E+04 E0= -.11900013E+04  d E =0.000000E+00
  in kB      19.09180    19.19698    19.20585    -0.00000     0.00000    -0.03709
  largest force 22.7 meV/Å
point 5
DAV:   9    -0.119000313717E+04    0.28114E-06   -0.83554E-06 25932   0.307E-02
   1 F= -.11900031E+04 E0= -.11900031E+04  d E =0.000000E+00
  in kB      19.09951    19.03519    19.18497    -0.00000     0.00000    -0.05255
  largest force 8.8 meV/Å
```

The last point's cell, positions and forces are:

```
  volume of cell :      709.33
      direct lattice vectors                 reciprocal lattice vectors
     0.000000000  4.215205726  0.000000000     0.030133927  0.237236345  0.003752904
    -1.263076917  0.000000000 10.141870644    -0.000046212 -0.000000000  0.098595384
    16.591624920 -2.107602863  0.007776525     0.060267854 -0.000000000  0.007505808

 POSITION                                       TOTAL-FORCE (eV/Angst)
 -----------------------------------------------------------------------------------
     11.36668      2.10760      9.04357         0.002079      0.000000      0.003421
     10.60600     -0.00000      2.03907         0.000004      0.000000      0.000765
     -0.17933      2.10760      9.97059         0.001054     -0.000000     -0.000995
     12.86191      0.00000      7.39182        -0.000997     -0.000000     -0.001264
     12.78322      2.10760      2.03624         0.000510      0.000000      0.001483
      9.12421      2.10760      3.69682        -0.000278      0.000000      0.001835
      9.17703      0.00000      9.05251        -0.000511      0.000000     -0.000117
      5.56627      2.10760      1.14887         0.000095      0.000000      0.000218
     12.17290      2.10760      5.09255         0.004080     -0.000000     -0.001485
     14.60607      0.00000      0.48133        -0.002604     -0.000000     -0.002066
      0.16699      2.10760      6.33851        -0.001640     -0.000000     -0.002058
      2.80501      2.10760      8.16529        -0.004565      0.000000      0.007511
     16.27772      2.10760      2.11342        -0.005188      0.000000     -0.000882
     15.17096      2.10760      8.00646         0.002954     -0.000000     -0.002058
     14.24127      0.00000      4.18571         0.001060     -0.000000     -0.002137
      2.52353      2.10760      3.00792        -0.002755      0.000000      0.004647
      2.78517     -0.00000      5.75556         0.003224     -0.000000     -0.000799
      5.19604      2.10760      4.73951         0.000529     -0.000000     -0.000587
      7.74958      2.10760      6.89111         0.003937     -0.000000     -0.003211
      6.81802      0.00000      3.08913        -0.000489      0.000000      0.000107
      5.66377      0.00000      8.98046        -0.001758      0.000000      0.001432
      3.29532     -0.00000      0.62326        -0.001826      0.000000      0.000641
      8.60901      2.10760      0.45504         0.001003     -0.000000     -0.001519
      9.81980      0.00000      6.00031         0.002081     -0.000000     -0.002881
 -----------------------------------------------------------------------------------
    total drift:                                0.009161      0.000138      0.005874
```

At a target of 3.00 GPa the points were:

```
point 1
DAV:  12    -0.118977848918E+04    0.22776E-06   -0.67452E-06 22812   0.212E-02
   1 F= -.11897785E+04 E0= -.11897785E+04  d E =0.000000E+00
  in kB      29.68297    31.80402    30.15902    -0.00000    -0.00000     0.77638
  largest force 164.2 meV/Å
point 2
DAV:  13    -0.118983256262E+04   -0.86646E-06   -0.23997E-06 20904   0.163E-02
   1 F= -.11898326E+04 E0= -.11898326E+04  d E =0.000000E+00
  in kB      28.94423    27.75668    28.51333     0.00000    -0.00000    -0.12528
  largest force 39.4 meV/Å
point 3
DAV:  12    -0.118982720726E+04   -0.58838E-06   -0.53838E-06 25872   0.225E-02
   1 F= -.11898272E+04 E0= -.11898272E+04  d E =0.000000E+00
  in kB      28.72844    28.65112    28.83812     0.00000    -0.00000    -0.09634
  largest force 17.7 meV/Å
point 4
DAV:  11    -0.118981640801E+04   -0.87410E-06   -0.22678E-06 20664   0.198E-02
   1 F= -.11898164E+04 E0= -.11898164E+04  d E =0.000000E+00
  in kB      29.01876    29.28817    29.23884     0.00000    -0.00000    -0.02643
  largest force 24.6 meV/Å
point 5
DAV:  10    -0.118981649153E+04   -0.43223E-06   -0.22612E-06 19452   0.202E-02
   1 F= -.11898165E+04 E0= -.11898165E+04  d E =0.000000E+00
  in kB      29.13232    29.07742    29.26439     0.00000    -0.00000    -0.02872
  largest force 9.8 meV/Å
point 6
DAV:   9    -0.118982062261E+04   -0.42710E-06   -0.37918E-06 21840   0.259E-02
   1 F= -.11898206E+04 E0= -.11898206E+04  d E =0.000000E+00
  in kB      29.09112    28.85597    29.08068     0.00000    -0.00000    -0.05277
  largest force 10.2 meV/Å
point 7
DAV:   8    -0.118981958817E+04   -0.36792E-06   -0.59073E-06 24024   0.320E-02
   1 F= -.11898196E+04 E0= -.11898196E+04  d E =0.000000E+00
  in kB      28.97322    28.89689    29.07019     0.00000    -0.00000    -0.05461
  largest force 2.6 meV/Å
```

The last point's cell, positions and forces are:

```
  volume of cell :      697.54
      direct lattice vectors                 reciprocal lattice vectors
     0.000000000  4.198323707 -0.000000000     0.030330392  0.238190304  0.003775090
    -1.254446771 -0.000000000 10.078663169    -0.000050835  0.000000000  0.099213181
    16.484063771 -2.099161853  0.008446135     0.060660784  0.000000000  0.007550180

 POSITION                                       TOTAL-FORCE (eV/Angst)
 -----------------------------------------------------------------------------------
     11.30034      2.09916      8.97998         0.000597     -0.000000      0.002491
     10.53370     -0.00000      2.03827        -0.001363     -0.000000      0.000423
     -0.16565      2.09916      9.89516        -0.000480      0.000000     -0.001049
     12.79194      0.00000      7.33573        -0.000154     -0.000000      0.000293
     12.70290      2.09916      2.01833        -0.000499     -0.000000      0.000792
      9.05478      2.09916      3.68872        -0.000409     -0.000000      0.000699
      9.11958     -0.00000      9.00765         0.000079      0.000000     -0.000737
      5.51903      2.09916      1.15914         0.000509      0.000000     -0.000766
     12.09001      2.09916      5.06000        -0.000180     -0.000000      0.001355
     14.51983     -0.00000      0.47555        -0.001152     -0.000000      0.001150
      0.16901      2.09916      6.26477         0.001575      0.000000     -0.002014
      2.79617      2.09916      8.11658        -0.000614     -0.000000      0.000993
     16.20038      2.09916      2.11402        -0.001274      0.000000      0.000179
     15.08015      2.09916      7.94570         0.001259      0.000000     -0.000762
     14.16009      0.00000      4.14373        -0.000246     -0.000000      0.000231
      2.48866      2.09916      3.00777        -0.000272     -0.000000      0.001567
      2.75114     -0.00000      5.67972        -0.000133      0.000000     -0.002047
      5.16426      2.09916      4.74369         0.000062     -0.000000      0.000938
      7.68692      2.09916      6.87196         0.000295     -0.000000      0.000726
      6.76974     -0.00000      3.08561         0.001380      0.000000     -0.000518
      5.60432      0.00000      8.91525        -0.002231      0.000000      0.000005
      3.27779     -0.00000      0.59938         0.000217      0.000000     -0.002493
      8.54728      2.09916      0.46032         0.001063      0.000000      0.000212
      9.75850      0.00000      5.96998         0.001973      0.000000     -0.001668
 -----------------------------------------------------------------------------------
    total drift:                                0.001385      0.000103      0.007435
```

Together, the points are:

| pressure (GPa) | volume (Å³/atom) | energy (meV/atom) | a, b, c (Å) | space group | Bi–Bi (Å) | Bi–Er (Å) | Bi–Sb (Å) | Er–Sb (Å) |
| --- | --- | --- | --- | --- | --- | --- | --- | --- |
| -0.495 | 31.131 | 0.53 | 33.8358, 4.2659, 10.4317 | Cm | 3.3753 | 3.3384 | 3.3382 | 3.1080 |
| 0.000 | 30.770 | 0.00 | 33.6898, 4.2549, 10.3818 | Cm | 3.3620 | 3.3279 | 3.3302 | 3.0990 |
| 0.496 | 30.441 | 0.53 | 33.5571, 4.2441, 10.3377 | Cm | 3.3499 | 3.3179 | 3.3218 | 3.0904 |
| 1.005 | 30.121 | 2.03 | 33.4251, 4.2335, 10.2955 | Cm | 3.3379 | 3.3086 | 3.3150 | 3.0820 |
| 2.008 | 29.556 | 7.32 | 33.1833, 4.2152, 10.2202 | Cm | 3.3170 | 3.2914 | 3.3002 | 3.0671 |
| 2.998 | 29.064 | 14.97 | 32.9681, 4.1983, 10.1564 | Cm | 3.2989 | 3.2758 | 3.2854 | 3.0541 |

By 3.00 GPa the crystal's lengths have changed by -1.88% on average, and its mean bond lengths by -1.87% for Bi–Bi, -1.56% for Bi–Er, -1.35% for Bi–Sb and -1.45% for Er–Sb. The columns of bonds follow the same pairs of atoms at every pressure, those that at rest are within 1.2 times an atom's nearest distance and under 1 Å longer than the sum of the covalent radii.

The Birch–Murnaghan equation of third order is P = (3K/2)(x⁷ − x⁵)[1 + (3/4)(K′ − 4)(x² − 1)], with x = (V₀/V)^(1/3). With V₀ held at 30.770 Å³/atom, a fit to 6 points gives K = 44.2 ± 0.1 GPa and K′ = 6.13 ± 0.13, where the error bars are the standard errors of the fit. It returns the pressures -0.497 0.000 0.491 1.004 2.011 2.997 GPa, and misses none by more than 0.005. The same equation fitted to the energies, with V₀ free, gives V₀ = 30.780 Å³/atom, K = 43.6 GPa and K′ = 6.25. A single crystal under pressure has the same stress everywhere, so K should equal Reuss's bound from the elastic tensor, which is 44.1 GPa.

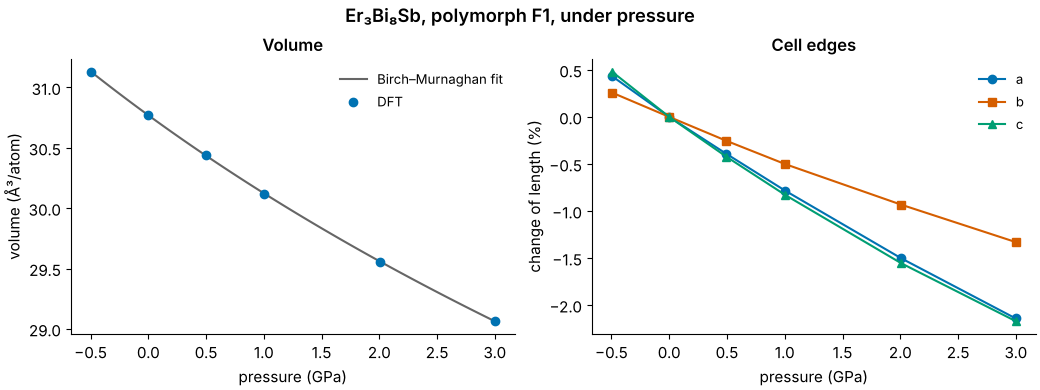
The volume of polymorph F1 against pressure (left), and the change in its cell's edges (right). That is the conventional Cm cell of these runs, whose a, b and c at rest are 33.69, 4.25 and 10.38 Å. At 3.00 GPa the volume is 5.5% smaller than at rest.

### As a strained film

The (1 0 0) planes are the lattice's most widely spaced, with the normal (0.99, 0.00, 0.12), and are the one orientation tried for a film. That plane is stretched or squeezed equally in all directions, as a substrate would hold it, with a positive misfit for a stretch, while the atoms, the thickness and the tilt of the cell's third axis relax. The cell is bulk crystal, with no surface or interface.

At a misfit of -3.0% the points were:

```
point 1
DAV:  12    -0.118977933903E+04    0.11340E-06   -0.71174E-06 22140   0.219E-02
   1 F= -.11897793E+04 E0= -.11897793E+04  d E =0.000000E+00
  in kB      -4.68169    26.45832    24.01298    -0.00000    -0.00000    -3.85750
  largest force 141.9 meV/Å
point 2
DAV:  14    -0.118979665727E+04   -0.86189E-06   -0.38313E-06 20544   0.190E-02
   1 F= -.11897967E+04 E0= -.11897967E+04  d E =0.000000E+00
  in kB       0.76760    29.63162    27.07820    -0.00000    -0.00000    -3.64002
  largest force 76.0 meV/Å
point 3
DAV:  11    -0.118980045448E+04    0.38774E-07   -0.47848E-06 25776   0.205E-02
   1 F= -.11898005E+04 E0= -.11898005E+04  d E =0.000000E+00
  in kB      -0.17555    28.66731    26.78689    -0.00000    -0.00000    -3.28156
  largest force 28.7 meV/Å
point 4
DAV:  10    -0.118980134782E+04   -0.77008E-06   -0.45472E-06 22740   0.221E-02
   1 F= -.11898013E+04 E0= -.11898013E+04  d E =0.000000E+00
  in kB      -0.76397    28.20502    26.18780    -0.00000    -0.00000    -3.37217
  largest force 13.8 meV/Å
point 5
DAV:   9    -0.118980167799E+04   -0.31295E-06   -0.94133E-06 32148   0.289E-02
   1 F= -.11898017E+04 E0= -.11898017E+04  d E =0.000000E+00
  in kB      -0.59449    28.23509    26.15556    -0.00000    -0.00000    -3.50326
  largest force 14.6 meV/Å
point 6
DAV:   9    -0.118980167208E+04   -0.35342E-06   -0.27469E-06 20760   0.236E-02
   1 F= -.11898017E+04 E0= -.11898017E+04  d E =0.000000E+00
  in kB      -0.46430    28.32232    26.31326    -0.00000    -0.00000    -3.44618
  largest force 6.9 meV/Å
```

The last point's cell, positions and forces are:

```
  volume of cell :      712.68
      direct lattice vectors                 reciprocal lattice vectors
    -0.000000006  4.127282500 -0.000000001     0.028905480  0.242290175  0.003850441
    -1.329753446  0.000000000  9.982535020     0.000107206  0.000000000  0.100189236
    17.300223522 -2.063641225 -0.018511870     0.057810962  0.000000000  0.007700882

 POSITION                                       TOTAL-FORCE (eV/Angst)
 -----------------------------------------------------------------------------------
     11.83512      2.06364      8.90820        -0.005858     -0.000000     -0.000918
     11.06345      0.00000      1.98405         0.002791      0.000000     -0.000854
     -0.24973      2.06364      9.91396         0.001371      0.000000      0.000691
     13.40305      0.00000      7.30175         0.000983      0.000000      0.002848
     13.31123      2.06364      2.01492         0.002127      0.000000     -0.003681
      9.49974      2.06364      3.59038        -0.000440     -0.000000     -0.000687
      9.58217      0.00000      8.88098        -0.003394     -0.000000      0.001112
      5.84168      2.06364      1.01942        -0.002086     -0.000000      0.000163
     12.65510      2.06364      5.01674        -0.000808     -0.000000     -0.003567
     15.24238      0.00000      0.50878         0.002081      0.000000      0.002638
      0.17169      2.06364      6.29605         0.000237      0.000000      0.001660
      2.84268      2.06364      8.02194         0.003002      0.000000     -0.003318
     16.93330      2.06364      2.14748         0.000945      0.000000      0.005387
     15.79736      2.06364      7.89279        -0.001807     -0.000000      0.003608
     14.78746      0.00000      4.19128         0.001954      0.000000      0.006474
      2.73080      2.06364      2.95316        -0.001379     -0.000000     -0.000425
      2.85413      0.00000      5.56241        -0.003225     -0.000000     -0.006073
      5.42476      2.06364      4.62965        -0.000220     -0.000000      0.000141
      8.12112      2.06364      6.70062        -0.002390     -0.000000     -0.002972
      7.10539      0.00000      3.00434         0.001862      0.000000     -0.000462
      5.94380      0.00000      8.74857         0.000117     -0.000000     -0.002975
      3.44588      0.00000      0.54631         0.001462      0.000000     -0.000773
      8.97161      2.06364      0.39605        -0.000981     -0.000000     -0.000308
     10.25237      0.00000      5.87921         0.003654      0.000000      0.002290
 -----------------------------------------------------------------------------------
    total drift:                               -0.003907      0.000039      0.002204
```

At a misfit of -1.5% the points were:

```
point 1
DAV:  12    -0.119008339304E+04    0.92599E-06   -0.86596E-06 23364   0.242E-02
   1 F= -.11900834E+04 E0= -.11900834E+04  d E =0.000000E+00
  in kB      -2.63093    12.20994    10.69059    -0.00000     0.00000    -1.74392
  largest force 60.2 meV/Å
point 2
DAV:  12    -0.119008690282E+04   -0.84344E-06   -0.26644E-06 19992   0.187E-02
   1 F= -.11900869E+04 E0= -.11900869E+04  d E =0.000000E+00
  in kB      -0.08481    13.41796    12.21501    -0.00000     0.00000    -1.67089
  largest force 30.7 meV/Å
point 3
DAV:   9    -0.119008792947E+04   -0.81195E-06   -0.95191E-06 31944   0.310E-02
   1 F= -.11900879E+04 E0= -.11900879E+04  d E =0.000000E+00
  in kB      -0.70359    13.04886    11.82675    -0.00000     0.00000    -1.58712
  largest force 8.7 meV/Å
```

The last point's cell, positions and forces are:

```
  volume of cell :      725.44
      direct lattice vectors                 reciprocal lattice vectors
     0.000000000  4.191106400  0.000000000     0.029298203  0.238600480  0.003772210
    -1.305858482  0.000000000 10.142411208     0.000025351 -0.000000000  0.098599148
    17.066457807 -2.095553200 -0.004387962     0.058596407 -0.000000000  0.007544420

 POSITION                                       TOTAL-FORCE (eV/Angst)
 -----------------------------------------------------------------------------------
     11.67262      2.09555      9.06032         0.003069     -0.000000     -0.005418
     10.91913      0.00000      2.01502        -0.002697      0.000000      0.002019
     -0.23786      2.09555     10.03473         0.000931     -0.000000     -0.000169
     13.20522      0.00000      7.41782         0.001563     -0.000000     -0.000533
     13.14264      2.09555      2.05333        -0.008046     -0.000000     -0.003360
      9.39462      2.09555      3.65729        -0.002179      0.000000      0.000557
      9.44229      0.00000      9.02657         0.004607      0.000000      0.000302
      5.75715      2.09555      1.06917        -0.000758      0.000000      0.000477
     12.50009      2.09555      5.09851         0.001624     -0.000000     -0.001260
     15.01465      0.00000      0.49924        -0.000642     -0.000000     -0.001319
      0.16927      2.09555      6.41206         0.000853     -0.000000     -0.000246
      2.83923      2.09555      8.14531        -0.003712      0.000000      0.004756
     16.68419      2.09555      2.12414        -0.001606      0.000000      0.003815
     15.58526      2.09555      8.02321        -0.004103      0.000000      0.001145
     14.59579      0.00000      4.24823         0.002184      0.000000      0.001583
      2.67287      2.09555      2.97518         0.001696      0.000000      0.003179
      2.87138      0.00000      5.76359         0.000631     -0.000000     -0.003006
      5.35304      2.09555      4.67841        -0.001266     -0.000000     -0.000943
      8.00396      2.09555      6.82705         0.000882     -0.000000     -0.001966
      7.01688      0.00000      3.04847         0.000463      0.000000      0.000432
      5.87837      0.00000      8.94995         0.001334     -0.000000     -0.001240
      3.38648     -0.00000      0.61901         0.001263     -0.000000     -0.002163
      8.86463      2.09555      0.42579         0.001544      0.000000      0.002947
     10.09903      0.00000      5.98211         0.002366      0.000000      0.000409
 -----------------------------------------------------------------------------------
    total drift:                                0.000823     -0.000248      0.001132
```

At a misfit of +1.5% the points were:

```
point 1
DAV:  14    -0.119009172191E+04   -0.60762E-07   -0.61874E-06 18620   0.157E-02
   1 F= -.11900917E+04 E0= -.11900917E+04  d E =0.000000E+00
  in kB       0.37372   -12.95047   -10.61706    -0.00000     0.00000     1.72296
  largest force 50.8 meV/Å
point 2
DAV:  12    -0.119009543569E+04   -0.53524E-06   -0.18721E-06 18770   0.192E-02
   1 F= -.11900954E+04 E0= -.11900954E+04  d E =0.000000E+00
  in kB      -1.26837   -13.78210   -11.92394    -0.00000     0.00000     1.19519
  largest force 12.3 meV/Å
point 3
DAV:   9    -0.119009563786E+04   -0.52116E-06   -0.43862E-06 21430   0.219E-02
   1 F= -.11900956E+04 E0= -.11900956E+04  d E =0.000000E+00
  in kB      -1.11412   -13.76611   -11.73537    -0.00000     0.00000     1.29333
  largest force 8.2 meV/Å
point 4
DAV:   9    -0.119009567996E+04   -0.50126E-06   -0.77520E-06 23270   0.240E-02
   1 F= -.11900957E+04 E0= -.11900957E+04  d E =0.000000E+00
  in kB      -1.00186   -13.66059   -11.48452    -0.00000     0.00000     1.32391
  largest force 10.9 meV/Å
point 5
DAV:   9    -0.119009573521E+04   -0.30465E-06   -0.29354E-06 20350   0.200E-02
   1 F= -.11900957E+04 E0= -.11900957E+04  d E =0.000000E+00
  in kB      -1.05813   -13.70446   -11.67039    -0.00000     0.00000     1.29606
  largest force 3.1 meV/Å
```

The last point's cell, positions and forces are:

```
  volume of cell :      751.39
      direct lattice vectors                 reciprocal lattice vectors
    -0.000000000  4.318754400 -0.000000000     0.030064432  0.231548245  0.003634083
    -1.264539147 -0.000000000 10.461415487    -0.000054361  0.000000000  0.095582788
    16.629804648 -2.159377200  0.009457933     0.060128864  0.000000000  0.007268166

 POSITION                                       TOTAL-FORCE (eV/Angst)
 -----------------------------------------------------------------------------------
     11.37078      2.15938      9.35217        -0.000598     -0.000000     -0.000029
     10.63793      0.00000      2.09058         0.000335     -0.000000      0.000045
     -0.20251      2.15938     10.27990        -0.000927      0.000000     -0.000494
     12.84180      0.00000      7.65362         0.000931      0.000000     -0.000278
     12.81253      2.15938      2.11887         0.000220      0.000000     -0.000616
      9.17184      2.15938      3.79107        -0.000693      0.000000     -0.000181
      9.19260     -0.00000      9.32415         0.000031     -0.000000      0.000232
      5.60769      2.15938      1.17005         0.000706      0.000000     -0.000059
     12.20324      2.15938      5.25824         0.002859      0.000000     -0.000840
     14.60998     -0.00000      0.49742         0.000496      0.000000     -0.000168
      0.16112      2.15938      6.65809        -0.002008     -0.000000      0.001006
      2.84874      2.15938      8.38388         0.001621      0.000000     -0.000564
     16.24545      2.15938      2.08994         0.000415     -0.000000      0.000216
     15.18378      2.15938      8.29572         0.000179      0.000000     -0.000198
     14.22971     -0.00000      4.36392         0.001161      0.000000     -0.001158
      2.57996      2.15938      2.96625        -0.002925      0.000000     -0.000332
      2.84492     -0.00000      6.07475        -0.002628      0.000000     -0.000692
      5.20975      2.15938      4.78217        -0.000753      0.000000     -0.000189
      7.77129      2.15938      7.07835         0.002875     -0.000000      0.001003
      6.84261      0.00000      3.14318        -0.001373     -0.000000      0.000444
      5.74509     -0.00000      9.34794         0.000329     -0.000000      0.000008
      3.30808     -0.00000      0.66202        -0.001341      0.000000     -0.000835
      8.66608      2.15938      0.47966         0.001483     -0.000000      0.001055
      9.79993     -0.00000      6.18914        -0.000396     -0.000000      0.002623
 -----------------------------------------------------------------------------------
    total drift:                               -0.002077      0.000453     -0.000179
```

At a misfit of +3.0% the points were:

```
point 1
DAV:  14    -0.118985019505E+04   -0.18176E-06   -0.73211E-06 18770   0.156E-02
   1 F= -.11898502E+04 E0= -.11898502E+04  d E =0.000000E+00
  in kB       1.35665   -23.41176   -18.81603    -0.00000    -0.00000     3.36268
  largest force 90.1 meV/Å
point 2
DAV:  13    -0.118986025823E+04   -0.39305E-06   -0.15066E-06 18920   0.161E-02
   1 F= -.11898603E+04 E0= -.11898603E+04  d E =0.000000E+00
  in kB      -1.53441   -24.70772   -20.84639    -0.00000    -0.00000     2.29839
  largest force 20.2 meV/Å
point 3
DAV:   9    -0.118986084915E+04   -0.78489E-06   -0.69142E-06 23380   0.237E-02
   1 F= -.11898608E+04 E0= -.11898608E+04  d E =0.000000E+00
  in kB      -1.27916   -24.77843   -20.59716    -0.00000    -0.00000     2.41422
  largest force 12.7 meV/Å
point 4
DAV:  11    -0.118985847523E+04   -0.73695E-06   -0.55906E-06 21820   0.237E-02
   1 F= -.11898585E+04 E0= -.11898585E+04  d E =0.000000E+00
  in kB      -0.93625   -24.71751   -20.06681    -0.00000    -0.00000     2.38250
  largest force 45.4 meV/Å
point 5
DAV:  12    -0.118986088117E+04   -0.73233E-06   -0.13453E-06 18810   0.153E-02
   1 F= -.11898609E+04 E0= -.11898609E+04  d E =0.000000E+00
  in kB      -1.14251   -24.68061   -20.45525    -0.00000    -0.00000     2.38466
  largest force 8.6 meV/Å
```

The last point's cell, positions and forces are:

```
  volume of cell :      763.16
      direct lattice vectors                 reciprocal lattice vectors
     0.000000007  4.382578300  0.000000001     0.030496109  0.228176186  0.003574184
    -1.244781906 -0.000000000 10.620886608    -0.000051814 -0.000000000  0.094148025
    16.394477087 -2.191289175  0.009022707     0.060992217 -0.000000000  0.007148368

 POSITION                                       TOTAL-FORCE (eV/Angst)
 -----------------------------------------------------------------------------------
     11.20688      2.19129      9.48589        -0.001604      0.000000      0.000708
     10.48347     -0.00000      2.13528         0.002281     -0.000000     -0.000335
     -0.17250      2.19129     10.39168        -0.000649      0.000000     -0.001204
     12.65427     -0.00000      7.76509         0.001569     -0.000000      0.001536
     12.63085      2.19129      2.14193         0.001869     -0.000000      0.000462
      9.03822      2.19129      3.86005        -0.001300      0.000000     -0.001192
      9.05813     -0.00000      9.47545         0.000214     -0.000000      0.000443
      5.52088      2.19129      1.23552         0.000167      0.000000     -0.001841
     12.04046      2.19129      5.33195         0.002855     -0.000000     -0.003779
     14.39900     -0.00000      0.48986         0.001060     -0.000000     -0.001368
      0.16000      2.19129      6.77247         0.000220     -0.000000     -0.000738
      2.86525      2.19129      8.49510         0.002026     -0.000000     -0.000472
     16.02534      2.19129      2.05967        -0.001094      0.000000      0.003265
     14.97184      2.19129      8.42285         0.000159     -0.000000     -0.000319
     14.03480     -0.00000      4.41552        -0.001559      0.000000     -0.002103
      2.52132      2.19129      2.95279        -0.008471      0.000000      0.001310
      2.81566     -0.00000      6.20934        -0.002877      0.000000      0.001176
      5.11998      2.19129      4.84523        -0.003211      0.000000      0.002839
      7.63787      2.19129      7.20430         0.002800     -0.000000     -0.001854
      6.74110     -0.00000      3.20017         0.001275     -0.000000     -0.000802
      5.65858     -0.00000      9.55253         0.003422     -0.000000     -0.002805
      3.27546     -0.00000      0.65890         0.000936     -0.000000     -0.000292
      8.55473      2.19129      0.50957         0.001420     -0.000000      0.002599
      9.63683     -0.00000      6.29298        -0.001511      0.000000      0.004768
 -----------------------------------------------------------------------------------
    total drift:                               -0.009056     -0.000011     -0.000743
```

The stress that the unstrained cell keeps does work on any strain, which would favour one sign. So the strain energy is the energy less V₀ σ₀:ε, where ε is the whole strain of the relaxed cell. Together, the points are:

| misfit (%) | energy (meV/atom) | strain energy (meV/atom) | from the elastic tensor (meV/atom) | mean tension in the plane (GPa) | strain along the normal (%) | space group |
| --- | --- | --- | --- | --- | --- | --- |
| -3.0 | 15.71 | 15.67 | 14.51 | -2.851 | 2.57 | Cm |
| -1.5 | 3.79 | 3.76 | 3.63 | -1.349 | 1.25 | Cm |
| 0.0 | 0.00 | 0.00 | 0.00 | 0.000 | 0.00 | Cm |
| 1.5 | 3.46 | 3.49 | 3.63 | 1.184 | -1.24 | Cm |
| 3.0 | 13.25 | 13.30 | 14.51 | 2.181 | -2.59 | Cm |

The elastic tensor gives this plane a biaxial modulus M of 84.0 GPa, an energy of M e² per volume, and a strain along the normal of -0.85 e. The strain energies depart from that as the response stops being linear.

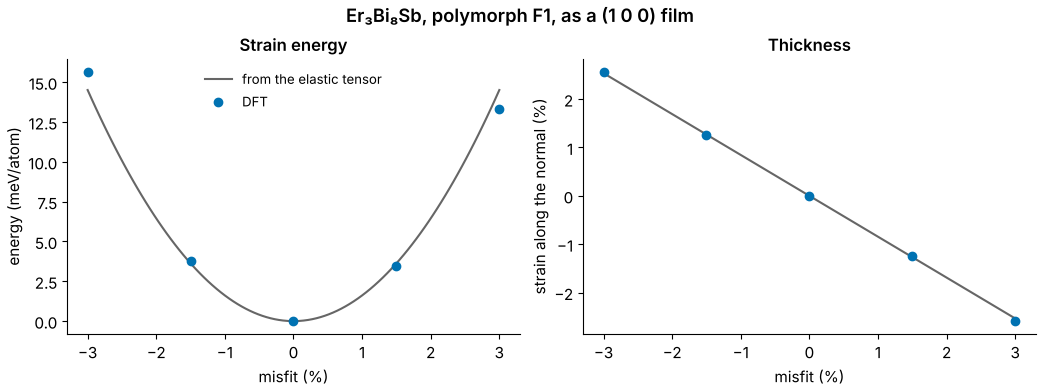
The strain energy of polymorph F1 when its (1 0 0) plane is stretched or squeezed equally in all directions (left), and its strain along the normal (right). The grey lines are what the elastic tensor predicts.

### How far to trust it

The error bars are those of the fits, and leave out the functional's error and the effect of temperature. These runs follow this polymorph alone, in its own cell and symmetry, so they would miss most transitions.
